# Powder patterns and thermal motion: Zn3Ga8Co, polymorph F2

DFT here is VASP in r²SCAN+rVV10.

Zn3Ga8Co is treated as an alloy, with no charges.

The phonons here are calculated in the learned interatomic potential that was used for the structure search.

A powder pattern is how a laboratory would recognise the phase. The lines' places follow from the cell by Bragg's law, λ = 2d sin θ, and their strengths from the structure factor F = Σ f·exp(−2π² g·U·g)·exp(2πi g·r), summed over the atoms. Here g is the reciprocal vector of length 1/d, r an atom's place, U its tensor of mean square displacements, and f its scattering strength. For X-rays f starts at the atomic number and falls with sin θ/λ, and for neutrons it's a fixed length, which doesn't grow with the atomic number. Both come from standard tables for neutral, natural atoms. The wavelength is set to λ = 1.5406 Å (copper Kα₁) throughout.

Polymorph F2 is an ensemble of orderings. Patterns were simulated for ordering F2-183 (P1, 48 atoms) and ordering F2-567 (P1, 48 atoms), which stand for 85% and 12% of its weight at 300 K, each for itself and for any uncalculated orderings that are assigned to it. The drawn pattern is their sum with those weights. Each is a periodic ordering, so disorder within a crystal isn't included.

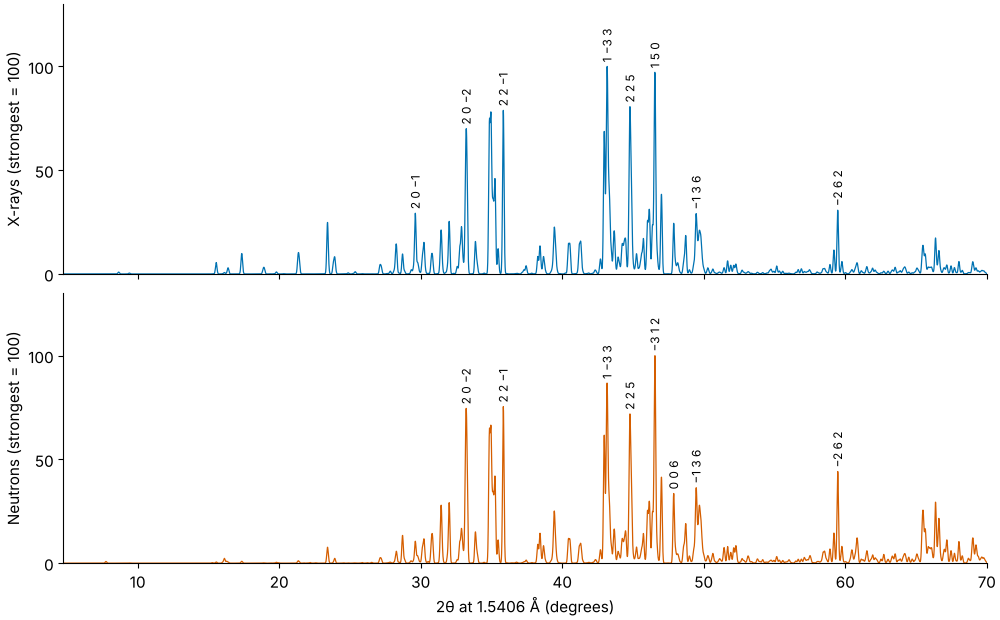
The calculated powder pattern of ordering F2-183 and ordering F2-567, added by their weights as separate crystallites, for X-rays (top) and neutrons (bottom). Lines are given a full width of 0.12°, and some strong peaks are labelled, in the conventional cell of ordering F2-183, by the reflection that adds the most at their top.

## Ordering F2-183

DFT's static cell, in P1, has a = 6.412, b = 10.846 and c = 12.092 Å, with α = 69.4°, β = 84.6° and γ = 87.5°. The thermal strain comes from the learned potential's phonons in twelve strained cells. To first order it is the elastic compliance times Σ E·γ/V, where E is a mode's energy with its zero-point part, γ its Grüneisen tensor and V the volume. At 300 K that gives 0.26%, 0.43% and 0.94% along a, b and c. The cell then has a = 6.428, b = 10.893 and c = 12.206 Å, with α = 69.5°, β = 84.6° and γ = 87.7°, which is 1.7% larger in volume. The fractional coordinates are left as DFT's.

### Thermal motion

An atom of mass m has U = Σ E·e·e*/(m·ω²), averaged over the mesh's wave vectors and summed over the branches, where E is a mode's energy with its zero-point part and e the atom's part of its eigenvector. These come from the learned potential's harmonic phonons, on a mesh of 10×6×6. A finite mesh misses a little of the longest waves' motion. At 300 K the distinct sites have the following, in Å², with B = 8π²U for the mean.

| Element and Wyckoff letter | x | y | z | Least U | Middle | Greatest | Mean U | B |
| --- | --- | --- | --- | --- | --- | --- | --- | --- |
| Co a | 0.8993 | 0.6830 | 0.8436 | 0.0056 | 0.0057 | 0.0064 | 0.0059 | 0.46 |
| Co a | 0.1083 | 0.3099 | 0.1541 | 0.0056 | 0.0057 | 0.0061 | 0.0058 | 0.46 |
| Zn a | 0.1073 | 0.2524 | 0.3790 | 0.0096 | 0.0227 | 0.0260 | 0.0194 | 1.53 |
| Ga a | 0.0569 | 0.0712 | 0.2501 | 0.0081 | 0.0201 | 0.0224 | 0.0169 | 1.33 |
| Zn a | 0.1598 | 0.8830 | 0.4481 | 0.0127 | 0.0307 | 0.0379 | 0.0271 | 2.14 |
| Ga a | 0.8946 | 0.7588 | 0.6244 | 0.0085 | 0.0279 | 0.0287 | 0.0217 | 1.72 |
| Ga a | 0.8511 | 0.1072 | 0.5533 | 0.0128 | 0.0218 | 0.0339 | 0.0228 | 1.80 |
| Zn a | 0.9538 | 0.9302 | 0.7529 | 0.0089 | 0.0180 | 0.0216 | 0.0162 | 1.28 |
| Ga a | 0.7667 | 0.9643 | 0.4280 | 0.0176 | 0.0236 | 0.0338 | 0.0250 | 1.98 |
| Zn a | 0.7547 | 0.3612 | 0.2436 | 0.0091 | 0.0167 | 0.0251 | 0.0170 | 1.34 |
| Ga a | 0.5271 | 0.1901 | 0.4380 | 0.0169 | 0.0208 | 0.0425 | 0.0268 | 2.11 |
| Ga a | 0.3786 | 0.0102 | 0.7587 | 0.0077 | 0.0176 | 0.0249 | 0.0167 | 1.32 |
| Ga a | 0.2471 | 0.6343 | 0.7585 | 0.0079 | 0.0191 | 0.0203 | 0.0158 | 1.24 |
| Ga a | 0.4777 | 0.8111 | 0.5646 | 0.0161 | 0.0195 | 0.0276 | 0.0211 | 1.66 |
| Ga a | 0.5762 | 0.8024 | 0.7713 | 0.0078 | 0.0181 | 0.0238 | 0.0166 | 1.31 |
| Ga a | 0.2405 | 0.0331 | 0.5613 | 0.0172 | 0.0191 | 0.0255 | 0.0206 | 1.63 |
| Ga a | 0.5657 | 0.5515 | 0.9019 | 0.0085 | 0.0125 | 0.0245 | 0.0152 | 1.20 |
| Ga a | 0.8020 | 0.2246 | 0.1028 | 0.0078 | 0.0148 | 0.0277 | 0.0168 | 1.33 |
| Ga a | 0.4328 | 0.4470 | 0.1058 | 0.0084 | 0.0131 | 0.0223 | 0.0146 | 1.15 |
| Ga a | 0.4970 | 0.9981 | 0.9998 | 0.0055 | 0.0198 | 0.0222 | 0.0158 | 1.25 |
| Ga a | 0.1893 | 0.7737 | 0.9013 | 0.0081 | 0.0145 | 0.0280 | 0.0168 | 1.33 |
| Ga a | 0.7537 | 0.7493 | 0.9998 | 0.0058 | 0.0202 | 0.0232 | 0.0164 | 1.29 |
| Zn a | 0.6068 | 0.9920 | 0.2327 | 0.0080 | 0.0234 | 0.0278 | 0.0197 | 1.56 |
| Ga a | 0.4293 | 0.1989 | 0.2334 | 0.0079 | 0.0163 | 0.0251 | 0.0164 | 1.30 |
| Co a | 0.4098 | 0.1814 | 0.8421 | 0.0051 | 0.0056 | 0.0062 | 0.0056 | 0.44 |
| Co a | 0.5894 | 0.8123 | 0.1517 | 0.0053 | 0.0056 | 0.0062 | 0.0057 | 0.45 |
| Zn a | 0.6201 | 0.7429 | 0.3716 | 0.0091 | 0.0268 | 0.0425 | 0.0261 | 2.06 |
| Ga a | 0.5590 | 0.5716 | 0.2488 | 0.0079 | 0.0201 | 0.0232 | 0.0171 | 1.35 |
| Zn a | 0.6564 | 0.4045 | 0.4488 | 0.0106 | 0.0408 | 0.0683 | 0.0399 | 3.15 |
| Ga a | 0.3803 | 0.2799 | 0.6275 | 0.0076 | 0.0247 | 0.0339 | 0.0221 | 1.74 |
| Zn a | 0.3410 | 0.5953 | 0.5534 | 0.0106 | 0.0308 | 0.0489 | 0.0301 | 2.38 |
| Zn a | 0.4457 | 0.4289 | 0.7583 | 0.0084 | 0.0178 | 0.0230 | 0.0164 | 1.30 |
| Zn a | 0.2659 | 0.4605 | 0.4260 | 0.0141 | 0.0209 | 0.0296 | 0.0215 | 1.70 |
| Ga a | 0.2493 | 0.8606 | 0.2380 | 0.0082 | 0.0167 | 0.0184 | 0.0144 | 1.14 |
| Ga a | 0.0418 | 0.6700 | 0.4236 | 0.0141 | 0.0196 | 0.0410 | 0.0249 | 1.97 |
| Ga a | 0.8725 | 0.5010 | 0.7687 | 0.0078 | 0.0205 | 0.0233 | 0.0172 | 1.36 |
| Ga a | 0.7586 | 0.1389 | 0.7607 | 0.0077 | 0.0148 | 0.0190 | 0.0138 | 1.09 |
| Ga a | 0.9690 | 0.3294 | 0.5713 | 0.0144 | 0.0195 | 0.0335 | 0.0225 | 1.77 |
| Zn a | 0.0728 | 0.2988 | 0.7812 | 0.0076 | 0.0184 | 0.0228 | 0.0163 | 1.29 |
| Ga a | 0.7332 | 0.5488 | 0.5675 | 0.0170 | 0.0223 | 0.0263 | 0.0219 | 1.73 |
| Ga a | 0.0746 | 0.0497 | 0.9008 | 0.0088 | 0.0127 | 0.0188 | 0.0135 | 1.06 |
| Ga a | 0.3009 | 0.7201 | 0.0970 | 0.0078 | 0.0156 | 0.0312 | 0.0182 | 1.44 |
| Ga a | 0.9186 | 0.9494 | 0.1016 | 0.0090 | 0.0132 | 0.0188 | 0.0137 | 1.08 |
| Ga a | 0.9958 | 0.4960 | 0.0022 | 0.0059 | 0.0215 | 0.0243 | 0.0172 | 1.36 |
| Ga a | 0.6925 | 0.2724 | 0.9065 | 0.0078 | 0.0144 | 0.0233 | 0.0152 | 1.20 |
| Ga a | 0.2480 | 0.2544 | 0.9919 | 0.0057 | 0.0193 | 0.0221 | 0.0157 | 1.24 |
| Ga a | 0.1043 | 0.4922 | 0.2340 | 0.0080 | 0.0183 | 0.0233 | 0.0165 | 1.31 |
| Zn a | 0.9239 | 0.7033 | 0.2195 | 0.0078 | 0.0179 | 0.0271 | 0.0176 | 1.39 |

| T (K) | Mean U of Co | Mean U of Zn | Mean U of Ga |
| --- | --- | --- | --- |
| 0 | 0.0015 | 0.0030 | 0.0026 |
| 100 | 0.0024 | 0.0079 | 0.0065 |
| 200 | 0.0040 | 0.0150 | 0.0122 |
| 300 | 0.0058 | 0.0223 | 0.0181 |
| 400 | 0.0075 | 0.0296 | 0.0240 |
| 600 | 0.0112 | 0.0442 | 0.0359 |
| 900 | 0.0167 | 0.0663 | 0.0538 |

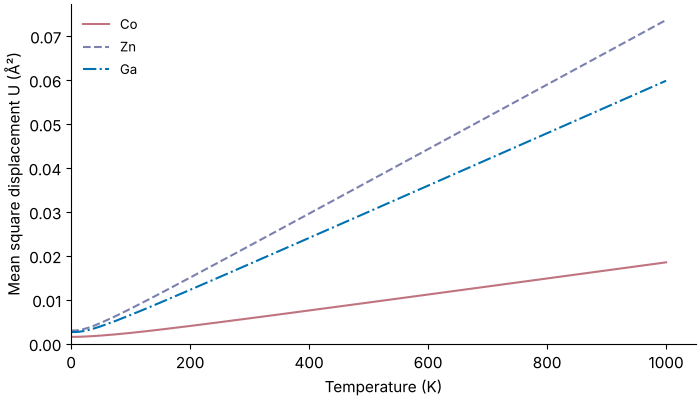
The harmonic mean square displacement along one direction in ordering F2-183, averaged over directions and over each element's atoms. What remains at 0 K is zero-point motion.

### The strongest X-ray line, worked through

For 2 2 −1, d = 2.5037 Å, so 2θ = 35.84° and sin θ/λ = 0.1997 per Å. Each element's sum is over its atoms in the calculated cell of 48, and holds their phases and thermal factors.

| Element | f (electrons) | Sum, real part | Imaginary part |
| --- | --- | --- | --- |
| Co | 21.10 | −1.924 | 0.020 |
| Zn | 24.28 | 4.130 | 0.769 |
| Ga | 24.93 | 19.796 | −0.935 |

Adding f times each sum gives |F| = 553.2 electrons. The line's strength is |F|² times the number of equivalent reflections, 2, times the Lorentz and polarisation factor (1 + cos²2θ)/(sin²θ·cos θ) = 18.4. Neutrons have the same form without the factor 1 + cos²2θ.

### Lines

From 2θ = 3.1° to 70°, 255 distinct reflections reach 1% of the strongest for X-rays or for neutrons. These are the 150 strongest. Reflections that overlap are listed apart.

| h k l | d (Å) | 2θ (°) | Equivalents | X-ray F (electrons) | X-ray strength (strongest = 100) | Neutron F (fm) | Neutron strength (strongest = 100) |
| --- | --- | --- | --- | --- | --- | --- | --- |
| 0 0 2 | 5.6955 | 15.55 | 2 | 57.8 | 6.3 | 6.0 | 0.7 |
| −1 1 1 | 5.1095 | 17.34 | 2 | 62.5 | 5.9 | 5.7 | 0.5 |
| 0 2 0 | 5.1015 | 17.37 | 2 | 63.0 | 6.0 | 6.6 | 0.6 |
| −1 1 2 | 4.1607 | 21.34 | 2 | 92.4 | 8.4 | 10.3 | 1.1 |
| 0 2 −1 | 4.1479 | 21.40 | 2 | 81.8 | 6.6 | 7.5 | 0.6 |
| 0 0 3 | 3.7970 | 23.41 | 2 | 189.9 | 29.3 | 33.4 | 9.4 |
| 0 2 3 | 3.7315 | 23.83 | 2 | 86.0 | 5.8 | 7.0 | 0.4 |
| 1 −1 2 | 3.7164 | 23.92 | 2 | 102.4 | 8.1 | 17.5 | 2.5 |
| −1 1 3 | 3.2855 | 27.12 | 2 | 83.0 | 4.1 | 19.3 | 2.4 |
| 0 2 −2 | 3.2751 | 27.21 | 2 | 78.6 | 3.7 | 19.5 | 2.4 |
| 1 3 2 | 3.1566 | 28.25 | 2 | 139.0 | 10.6 | 24.6 | 3.5 |
| 2 0 1 | 3.1513 | 28.30 | 2 | 133.4 | 9.7 | 28.6 | 4.8 |
| −1 3 1 | 3.1064 | 28.72 | 2 | 150.6 | 12.0 | 55.1 | 17.3 |
| 2 0 −1 | 3.0145 | 29.61 | 2 | 205.0 | 20.8 | 36.6 | 7.2 |
| 1 3 0 | 3.0128 | 29.63 | 2 | 183.8 | 16.7 | 35.6 | 6.8 |
| −1 3 2 | 3.0001 | 29.76 | 2 | 96.7 | 4.6 | 25.6 | 3.5 |
| 1 −3 0 | 2.9938 | 29.82 | 2 | 86.7 | 3.7 | 19.3 | 2.0 |
| 0 2 4 | 2.9647 | 30.12 | 2 | 143.6 | 9.8 | 40.7 | 8.6 |
| 1 −1 3 | 2.9541 | 30.23 | 2 | 185.6 | 16.3 | 49.8 | 12.8 |
| 1 3 3 | 2.9041 | 30.76 | 2 | 122.3 | 6.8 | 42.9 | 9.2 |
| 2 0 2 | 2.8971 | 30.84 | 2 | 135.2 | 8.3 | 52.1 | 13.5 |
| 0 0 4 | 2.8477 | 31.39 | 2 | 129.6 | 7.3 | 42.3 | 8.6 |
| 1 1 4 | 2.8424 | 31.45 | 2 | 220.1 | 21.0 | 79.2 | 30.1 |
| 1 1 −3 | 2.7935 | 32.01 | 2 | 276.3 | 31.9 | 90.9 | 38.3 |
| 2 2 2 | 2.7456 | 32.59 | 2 | 97.2 | 3.8 | 19.8 | 1.8 |
| −1 3 3 | 2.7319 | 32.75 | 2 | 194.7 | 15.1 | 53.1 | 12.5 |
| 1 −3 1 | 2.7224 | 32.87 | 2 | 215.1 | 18.2 | 57.3 | 14.5 |
| 2 2 0 | 2.7201 | 32.90 | 2 | 134.1 | 7.1 | 29.9 | 3.9 |
| −2 2 1 | 2.6977 | 33.18 | 2 | 218.1 | 18.4 | 73.1 | 23.2 |
| 0 4 1 | 2.6975 | 33.18 | 2 | 266.6 | 27.5 | 87.6 | 33.3 |
| 2 0 −2 | 2.6935 | 33.24 | 2 | 310.1 | 37.0 | 90.2 | 35.2 |
| 1 3 −1 | 2.6900 | 33.28 | 2 | 266.6 | 27.3 | 83.8 | 30.3 |
| −1 1 4 | 2.6451 | 33.86 | 2 | 219.0 | 17.7 | 65.3 | 17.8 |
| 0 2 −3 | 2.6375 | 33.96 | 2 | 120.8 | 5.4 | 34.8 | 5.0 |
| 0 4 3 | 2.5724 | 34.85 | 2 | 495.9 | 85.4 | 139.9 | 77.6 |
| 2 −2 1 | 2.5646 | 34.96 | 2 | 448.5 | 69.4 | 126.4 | 62.9 |
| −2 2 2 | 2.5548 | 35.10 | 2 | 249.7 | 21.3 | 73.2 | 20.9 |
| 0 4 0 | 2.5507 | 35.15 | 2 | 253.5 | 21.9 | 74.1 | 21.4 |
| 2 2 3 | 2.5438 | 35.25 | 2 | 386.0 | 50.5 | 111.0 | 47.8 |
| 2 2 −1 | 2.5037 | 35.84 | 2 | 553.2 | 100.0 | 163.0 | 100.0 |
| 1 −3 2 | 2.3994 | 37.45 | 2 | 118.7 | 4.2 | 21.3 | 1.6 |
| 0 4 4 | 2.3499 | 38.27 | 2 | 180.6 | 9.2 | 55.7 | 10.4 |
| 2 −2 2 | 2.3409 | 38.42 | 2 | 227.1 | 14.5 | 69.6 | 16.1 |
| 1 1 5 | 2.3262 | 38.68 | 2 | 178.7 | 8.8 | 56.4 | 10.4 |
| 2 2 4 | 2.2832 | 39.43 | 2 | 306.2 | 24.8 | 97.5 | 30.1 |
| 0 0 5 | 2.2782 | 39.52 | 2 | 225.8 | 13.4 | 59.1 | 11.0 |
| 1 3 5 | 2.2292 | 40.43 | 2 | 256.7 | 16.5 | 68.1 | 14.0 |
| 2 0 4 | 2.2234 | 40.54 | 2 | 222.9 | 12.4 | 57.7 | 10.0 |
| −1 1 5 | 2.1893 | 41.20 | 2 | 233.9 | 13.1 | 50.5 | 7.5 |
| 0 2 −4 | 2.1838 | 41.31 | 2 | 268.4 | 17.2 | 61.2 | 10.9 |
| 3 1 1 | 2.1159 | 42.70 | 2 | 162.0 | 5.8 | 46.8 | 6.0 |
| −1 3 5 | 2.1035 | 42.96 | 2 | 583.5 | 74.4 | 163.3 | 72.4 |
| 0 4 5 | 2.1013 | 43.01 | 2 | 273.5 | 16.3 | 66.2 | 11.9 |
| 1 −3 3 | 2.0948 | 43.15 | 2 | 594.2 | 76.4 | 166.3 | 74.6 |
| 2 −2 3 | 2.0927 | 43.20 | 2 | 371.0 | 29.7 | 94.9 | 24.2 |
| 2 4 1 | 2.0917 | 43.22 | 2 | 236.5 | 12.1 | 58.0 | 9.1 |
| 3 1 0 | 2.0913 | 43.23 | 2 | 339.9 | 24.9 | 87.1 | 20.4 |
| 1 5 2 | 2.0869 | 43.32 | 2 | 315.4 | 21.3 | 79.7 | 17.0 |
| 3 −1 0 | 2.0849 | 43.36 | 2 | 210.2 | 9.5 | 46.8 | 5.9 |
| −2 2 4 | 2.0804 | 43.46 | 2 | 228.0 | 11.1 | 56.1 | 8.4 |
| 0 4 −2 | 2.0740 | 43.61 | 2 | 159.3 | 5.4 | 36.8 | 3.6 |
| 2 4 3 | 2.0721 | 43.65 | 2 | 236.4 | 11.8 | 61.8 | 10.1 |
| 3 1 2 | 2.0696 | 43.70 | 2 | 263.5 | 14.6 | 68.8 | 12.5 |
| 1 5 3 | 2.0592 | 43.94 | 2 | 195.2 | 7.9 | 46.3 | 5.6 |
| 3 −1 1 | 2.0552 | 44.02 | 2 | 138.5 | 4.0 | 32.3 | 2.7 |
| −3 1 1 | 2.0465 | 44.22 | 2 | 185.9 | 7.1 | 48.1 | 6.0 |
| 1 5 1 | 2.0464 | 44.22 | 2 | 175.8 | 6.3 | 46.7 | 5.6 |
| 2 0 −4 | 2.0427 | 44.31 | 2 | 205.0 | 8.6 | 51.2 | 6.7 |
| 1 3 −3 | 2.0391 | 44.39 | 2 | 263.6 | 14.1 | 62.9 | 10.2 |
| −1 5 2 | 2.0358 | 44.47 | 2 | 207.8 | 8.7 | 56.3 | 8.1 |
| −2 4 1 | 2.0343 | 44.50 | 2 | 226.4 | 10.4 | 66.6 | 11.3 |
| 0 2 6 | 2.0247 | 44.72 | 2 | 261.1 | 13.6 | 60.7 | 9.3 |
| 2 2 5 | 2.0223 | 44.78 | 2 | 601.8 | 72.1 | 165.7 | 69.4 |
| 1 −1 5 | 2.0194 | 44.85 | 2 | 251.3 | 12.5 | 61.5 | 9.5 |
| −2 4 2 | 2.0185 | 44.87 | 2 | 328.2 | 21.3 | 89.3 | 20.1 |
| −1 5 1 | 2.0170 | 44.90 | 2 | 325.9 | 21.0 | 86.5 | 18.8 |
| 3 1 −1 | 2.0026 | 45.24 | 2 | 180.4 | 6.3 | 47.9 | 5.7 |
| 2 4 0 | 2.0020 | 45.26 | 2 | 173.1 | 5.8 | 41.8 | 4.3 |
| −1 5 3 | 1.9913 | 45.51 | 2 | 159.7 | 4.9 | 35.5 | 3.1 |
| 2 −4 0 | 1.9872 | 45.61 | 2 | 234.1 | 10.5 | 56.7 | 7.9 |
| 2 2 −3 | 1.9822 | 45.73 | 2 | 321.1 | 19.6 | 84.5 | 17.4 |
| 1 5 4 | 1.9708 | 46.02 | 2 | 360.0 | 24.3 | 103.2 | 25.7 |
| 2 4 4 | 1.9680 | 46.09 | 2 | 137.0 | 3.5 | 32.1 | 2.5 |
| 3 −1 2 | 1.9655 | 46.15 | 2 | 349.6 | 22.7 | 99.5 | 23.8 |
| 3 1 3 | 1.9649 | 46.16 | 2 | 196.4 | 7.2 | 50.8 | 6.2 |
| 1 1 6 | 1.9565 | 46.37 | 2 | 388.1 | 27.7 | 113.3 | 30.6 |
| −3 1 2 | 1.9503 | 46.53 | 2 | 583.7 | 62.2 | 169.0 | 67.6 |
| 1 5 0 | 1.9484 | 46.57 | 2 | 595.1 | 64.5 | 170.9 | 69.0 |
| −2 4 3 | 1.9438 | 46.69 | 2 | 253.8 | 11.7 | 63.9 | 9.6 |
| 1 1 −5 | 1.9313 | 47.01 | 2 | 496.7 | 44.0 | 146.4 | 49.8 |
| 0 0 6 | 1.8985 | 47.88 | 2 | 422.3 | 30.5 | 139.8 | 44.0 |
| 2 −4 1 | 1.8890 | 48.13 | 2 | 151.9 | 3.9 | 36.1 | 2.9 |
| 3 3 2 | 1.8734 | 48.56 | 2 | 150.9 | 3.8 | 55.1 | 6.7 |
| 3 1 −2 | 1.8716 | 48.61 | 2 | 131.9 | 2.9 | 37.4 | 3.1 |
| 2 4 −1 | 1.8704 | 48.64 | 2 | 146.2 | 3.5 | 43.6 | 4.2 |
| 3 3 1 | 1.8672 | 48.73 | 2 | 364.8 | 21.9 | 102.0 | 22.8 |
| 2 −2 4 | 1.8582 | 48.98 | 2 | 106.0 | 1.8 | 40.8 | 3.6 |
| −2 2 5 | 1.8471 | 49.29 | 2 | 169.0 | 4.6 | 56.3 | 6.8 |
| 1 5 5 | 1.8426 | 49.42 | 2 | 286.4 | 13.1 | 78.5 | 13.1 |
| 0 4 −3 | 1.8412 | 49.46 | 2 | 192.5 | 5.9 | 65.4 | 9.1 |
| −1 3 6 | 1.8408 | 49.48 | 2 | 342.6 | 18.6 | 111.6 | 26.6 |
| 3 −1 3 | 1.8369 | 49.59 | 2 | 270.4 | 11.5 | 76.4 | 12.4 |
| 1 −3 4 | 1.8335 | 49.69 | 2 | 348.5 | 19.1 | 114.3 | 27.7 |
| 3 3 3 | 1.8304 | 49.78 | 2 | 294.7 | 13.6 | 87.0 | 16.0 |
| 2 4 5 | 1.8291 | 49.81 | 2 | 197.5 | 6.1 | 61.1 | 7.9 |
| 3 1 4 | 1.8259 | 49.91 | 2 | 149.2 | 3.5 | 43.2 | 3.9 |
| 1 −5 1 | 1.8225 | 50.01 | 2 | 127.2 | 2.5 | 43.9 | 4.0 |
| 3 −3 0 | 1.8010 | 50.64 | 2 | 130.6 | 2.6 | 50.6 | 5.2 |
| −3 3 2 | 1.7756 | 51.42 | 2 | 116.1 | 2.0 | 50.8 | 5.2 |
| 0 6 1 | 1.7745 | 51.45 | 2 | 118.4 | 2.0 | 51.4 | 5.3 |
| −1 5 5 | 1.7672 | 51.68 | 2 | 226.9 | 7.4 | 69.9 | 9.7 |
| 2 −4 2 | 1.7604 | 51.90 | 2 | 167.4 | 4.0 | 49.7 | 4.9 |
| 0 6 4 | 1.7534 | 52.12 | 2 | 143.0 | 2.9 | 56.3 | 6.2 |
| 3 −3 1 | 1.7488 | 52.27 | 2 | 182.7 | 4.7 | 67.3 | 8.8 |
| 1 1 −6 | 1.6639 | 55.16 | 2 | 179.2 | 4.0 | 45.1 | 3.6 |
| 3 3 −2 | 1.6118 | 57.10 | 2 | 96.2 | 1.1 | 43.2 | 3.2 |
| 2 6 4 | 1.5783 | 58.43 | 2 | 157.2 | 2.7 | 60.0 | 5.9 |
| 4 0 2 | 1.5756 | 58.53 | 2 | 149.4 | 2.4 | 57.8 | 5.4 |
| 2 2 −5 | 1.5596 | 59.20 | 2 | 370.7 | 14.5 | 108.9 | 19.0 |
| −2 6 2 | 1.5532 | 59.46 | 2 | 584.8 | 35.8 | 183.8 | 53.7 |
| 4 2 0 | 1.5300 | 60.46 | 2 | 92.0 | 0.9 | 45.8 | 3.3 |
| 3 5 4 | 1.5218 | 60.82 | 2 | 198.3 | 3.9 | 81.4 | 10.2 |
| 4 2 3 | 1.5204 | 60.88 | 2 | 174.4 | 3.0 | 70.8 | 7.7 |
| 1 3 8 | 1.5061 | 61.52 | 2 | 145.0 | 2.0 | 49.0 | 3.6 |
| 3 5 0 | 1.4802 | 62.72 | 2 | 113.9 | 1.2 | 49.3 | 3.6 |
| 4 −2 2 | 1.4632 | 63.53 | 2 | 193.3 | 3.4 | 59.1 | 5.0 |
| 3 −3 4 | 1.4502 | 64.17 | 2 | 175.2 | 2.7 | 51.4 | 3.8 |
| 4 0 4 | 1.4485 | 64.25 | 2 | 162.0 | 2.3 | 48.1 | 3.3 |
| −4 2 3 | 1.4251 | 65.44 | 2 | 335.1 | 9.5 | 115.1 | 18.3 |
| 0 0 8 | 1.4239 | 65.50 | 2 | 191.0 | 3.1 | 67.1 | 6.2 |
| 1 7 0 | 1.4235 | 65.52 | 2 | 320.4 | 8.7 | 109.6 | 16.5 |
| 2 2 8 | 1.4212 | 65.64 | 2 | 303.7 | 7.8 | 96.2 | 12.7 |
| −2 4 7 | 1.4203 | 65.69 | 2 | 187.4 | 3.0 | 70.3 | 6.8 |
| 1 5 8 | 1.4168 | 65.87 | 2 | 180.1 | 2.7 | 74.5 | 7.6 |
| 1 −5 4 | 1.4148 | 65.98 | 2 | 196.2 | 3.2 | 74.0 | 7.5 |
| 3 −1 6 | 1.4122 | 66.11 | 2 | 138.8 | 1.6 | 57.6 | 4.5 |
| 4 4 2 | 1.4075 | 66.36 | 2 | 372.2 | 11.4 | 116.9 | 18.5 |
| 1 7 6 | 1.4070 | 66.39 | 2 | 364.8 | 10.9 | 124.4 | 20.9 |
| 4 −2 3 | 1.4027 | 66.62 | 2 | 391.4 | 12.5 | 136.6 | 25.1 |
| −3 1 6 | 1.3954 | 67.01 | 2 | 130.8 | 1.4 | 60.5 | 4.9 |
| 1 5 −4 | 1.3922 | 67.19 | 2 | 225.0 | 4.1 | 94.8 | 11.9 |
| −3 3 6 | 1.3869 | 67.48 | 2 | 225.9 | 4.1 | 70.7 | 6.6 |
| 0 6 −3 | 1.3826 | 67.71 | 2 | 213.1 | 3.6 | 65.8 | 5.7 |
| 3 3 −4 | 1.3770 | 68.03 | 2 | 307.3 | 7.4 | 101.6 | 13.5 |
| 4 4 4 | 1.3728 | 68.27 | 2 | 162.8 | 2.1 | 58.4 | 4.4 |
| 4 4 0 | 1.3600 | 69.00 | 2 | 182.7 | 2.5 | 54.9 | 3.9 |
| −3 5 5 | 1.3593 | 69.04 | 2 | 165.5 | 2.1 | 72.5 | 6.7 |
| −4 2 4 | 1.3562 | 69.22 | 2 | 155.5 | 1.8 | 64.3 | 5.3 |
| 1 −7 1 | 1.3557 | 69.25 | 2 | 147.6 | 1.6 | 66.9 | 5.7 |
| 0 8 4 | 1.3530 | 69.41 | 2 | 143.4 | 1.5 | 48.6 | 3.0 |

## Ordering F2-567

DFT's static cell, in P1, has a = 6.413, b = 10.840 and c = 12.077 Å, with α = 70.0°, β = 84.4° and γ = 87.3°. The thermal strain comes from the learned potential's phonons in twelve strained cells. To first order it is the elastic compliance times Σ E·γ/V, where E is a mode's energy with its zero-point part, γ its Grüneisen tensor and V the volume. At 300 K that gives 0.74%, 0.56% and 0.53% along a, b and c. The cell then has a = 6.461, b = 10.901 and c = 12.140 Å, with α = 69.9°, β = 84.4° and γ = 86.9°, which is 1.8% larger in volume. The fractional coordinates are left as DFT's.

### Thermal motion

An atom of mass m has U = Σ E·e·e*/(m·ω²), averaged over the mesh's wave vectors and summed over the branches, where E is a mode's energy with its zero-point part and e the atom's part of its eigenvector. These come from the learned potential's harmonic phonons, on a mesh of 10×6×6. A finite mesh misses a little of the longest waves' motion. At 300 K the distinct sites have the following, in Å², with B = 8π²U for the mean.

| Element and Wyckoff letter | x | y | z | Least U | Middle | Greatest | Mean U | B |
| --- | --- | --- | --- | --- | --- | --- | --- | --- |
| Co a | 0.8913 | 0.6834 | 0.8499 | 0.0053 | 0.0057 | 0.0061 | 0.0057 | 0.45 |
| Co a | 0.0874 | 0.3157 | 0.1568 | 0.0054 | 0.0055 | 0.0063 | 0.0058 | 0.45 |
| Ga a | 0.1061 | 0.2298 | 0.3722 | 0.0080 | 0.0295 | 0.0404 | 0.0260 | 2.05 |
| Zn a | 0.0620 | 0.0690 | 0.2409 | 0.0087 | 0.0196 | 0.0246 | 0.0176 | 1.39 |
| Zn a | 0.1594 | 0.9055 | 0.4464 | 0.0109 | 0.0362 | 0.0453 | 0.0308 | 2.43 |
| Zn a | 0.9056 | 0.7583 | 0.6250 | 0.0087 | 0.0339 | 0.0462 | 0.0296 | 2.34 |
| Zn a | 0.8452 | 0.0961 | 0.5573 | 0.0112 | 0.0353 | 0.0496 | 0.0320 | 2.53 |
| Zn a | 0.9546 | 0.9266 | 0.7542 | 0.0093 | 0.0216 | 0.0243 | 0.0184 | 1.45 |
| Ga a | 0.7734 | 0.9604 | 0.4278 | 0.0170 | 0.0232 | 0.0299 | 0.0234 | 1.84 |
| Ga a | 0.7392 | 0.3565 | 0.2402 | 0.0078 | 0.0161 | 0.0186 | 0.0142 | 1.12 |
| Ga a | 0.5372 | 0.1787 | 0.4301 | 0.0150 | 0.0181 | 0.0267 | 0.0199 | 1.57 |
| Ga a | 0.3733 | 0.0020 | 0.7761 | 0.0075 | 0.0215 | 0.0281 | 0.0190 | 1.50 |
| Zn a | 0.2414 | 0.6332 | 0.7601 | 0.0094 | 0.0205 | 0.0289 | 0.0196 | 1.55 |
| Ga a | 0.4691 | 0.8306 | 0.5679 | 0.0174 | 0.0226 | 0.0318 | 0.0239 | 1.89 |
| Ga a | 0.5854 | 0.8048 | 0.7685 | 0.0076 | 0.0221 | 0.0300 | 0.0199 | 1.57 |
| Ga a | 0.2402 | 0.0438 | 0.5708 | 0.0161 | 0.0188 | 0.0262 | 0.0204 | 1.61 |
| Ga a | 0.5567 | 0.5568 | 0.8950 | 0.0087 | 0.0127 | 0.0263 | 0.0159 | 1.25 |
| Ga a | 0.8097 | 0.2206 | 0.0940 | 0.0075 | 0.0150 | 0.0286 | 0.0170 | 1.35 |
| Ga a | 0.4251 | 0.4406 | 0.0964 | 0.0087 | 0.0136 | 0.0260 | 0.0161 | 1.27 |
| Zn a | 0.4992 | 0.9976 | 0.0043 | 0.0065 | 0.0250 | 0.0291 | 0.0202 | 1.60 |
| Ga a | 0.1912 | 0.7650 | 0.9014 | 0.0070 | 0.0153 | 0.0361 | 0.0195 | 1.54 |
| Ga a | 0.7525 | 0.7553 | 0.0011 | 0.0056 | 0.0198 | 0.0227 | 0.0160 | 1.27 |
| Ga a | 0.6166 | 0.9945 | 0.2300 | 0.0076 | 0.0240 | 0.0244 | 0.0187 | 1.47 |
| Zn a | 0.4253 | 0.1980 | 0.2255 | 0.0083 | 0.0190 | 0.0264 | 0.0179 | 1.41 |
| Co a | 0.3954 | 0.1867 | 0.8430 | 0.0056 | 0.0057 | 0.0060 | 0.0058 | 0.45 |
| Co a | 0.6048 | 0.8030 | 0.1668 | 0.0055 | 0.0056 | 0.0059 | 0.0057 | 0.45 |
| Ga a | 0.6282 | 0.7398 | 0.3807 | 0.0079 | 0.0232 | 0.0255 | 0.0189 | 1.49 |
| Ga a | 0.5429 | 0.5675 | 0.2444 | 0.0075 | 0.0174 | 0.0194 | 0.0148 | 1.17 |
| Ga a | 0.6460 | 0.4004 | 0.4493 | 0.0130 | 0.0230 | 0.0364 | 0.0241 | 1.91 |
| Zn a | 0.3895 | 0.2556 | 0.6229 | 0.0090 | 0.0261 | 0.0319 | 0.0223 | 1.76 |
| Ga a | 0.3437 | 0.6107 | 0.5548 | 0.0109 | 0.0294 | 0.0338 | 0.0247 | 1.95 |
| Zn a | 0.4611 | 0.4316 | 0.7459 | 0.0096 | 0.0178 | 0.0250 | 0.0175 | 1.38 |
| Ga a | 0.2485 | 0.4675 | 0.4348 | 0.0170 | 0.0222 | 0.0333 | 0.0241 | 1.91 |
| Ga a | 0.2534 | 0.8568 | 0.2470 | 0.0081 | 0.0168 | 0.0217 | 0.0156 | 1.23 |
| Zn a | 0.0305 | 0.6926 | 0.4347 | 0.0153 | 0.0168 | 0.0296 | 0.0206 | 1.63 |
| Ga a | 0.8727 | 0.5107 | 0.7624 | 0.0077 | 0.0165 | 0.0245 | 0.0162 | 1.28 |
| Ga a | 0.7413 | 0.1342 | 0.7597 | 0.0082 | 0.0206 | 0.0252 | 0.0180 | 1.42 |
| Ga a | 0.9627 | 0.3175 | 0.5692 | 0.0180 | 0.0206 | 0.0408 | 0.0265 | 2.09 |
| Ga a | 0.0875 | 0.3112 | 0.7716 | 0.0073 | 0.0255 | 0.0291 | 0.0206 | 1.63 |
| Zn a | 0.7442 | 0.5453 | 0.5646 | 0.0148 | 0.0215 | 0.0324 | 0.0229 | 1.81 |
| Ga a | 0.0594 | 0.0610 | 0.8974 | 0.0083 | 0.0140 | 0.0315 | 0.0179 | 1.42 |
| Ga a | 0.3146 | 0.7389 | 0.0890 | 0.0073 | 0.0156 | 0.0388 | 0.0206 | 1.62 |
| Ga a | 0.9312 | 0.9456 | 0.0993 | 0.0087 | 0.0140 | 0.0260 | 0.0162 | 1.28 |
| Ga a | 0.9884 | 0.4958 | 0.9984 | 0.0057 | 0.0203 | 0.0225 | 0.0162 | 1.28 |
| Ga a | 0.6845 | 0.2735 | 0.9015 | 0.0075 | 0.0159 | 0.0348 | 0.0194 | 1.53 |
| Ga a | 0.2594 | 0.2390 | 0.0090 | 0.0059 | 0.0195 | 0.0244 | 0.0166 | 1.31 |
| Ga a | 0.1249 | 0.4943 | 0.2314 | 0.0073 | 0.0171 | 0.0344 | 0.0196 | 1.55 |
| Ga a | 0.9382 | 0.6980 | 0.2304 | 0.0075 | 0.0151 | 0.0267 | 0.0164 | 1.30 |

| T (K) | Mean U of Co | Mean U of Ga | Mean U of Zn |
| --- | --- | --- | --- |
| 0 | 0.0015 | 0.0027 | 0.0030 |
| 100 | 0.0024 | 0.0069 | 0.0080 |
| 200 | 0.0040 | 0.0130 | 0.0151 |
| 300 | 0.0057 | 0.0193 | 0.0225 |
| 400 | 0.0075 | 0.0256 | 0.0298 |
| 600 | 0.0111 | 0.0382 | 0.0446 |
| 900 | 0.0166 | 0.0573 | 0.0668 |

### The strongest X-ray line, worked through

For 2 2 −1, d = 2.5289 Å, so 2θ = 35.47° and sin θ/λ = 0.1977 per Å. Each element's sum is over its atoms in the calculated cell of 48, and holds their phases and thermal factors.

| Element | f (electrons) | Sum, real part | Imaginary part |
| --- | --- | --- | --- |
| Co | 21.17 | −1.889 | 0.237 |
| Ga | 25.00 | 18.171 | 1.648 |
| Zn | 24.35 | 5.991 | −1.135 |

Adding f times each sum gives |F| = 560.5 electrons. The line's strength is |F|² times the number of equivalent reflections, 2, times the Lorentz and polarisation factor (1 + cos²2θ)/(sin²θ·cos θ) = 18.8. Neutrons have the same form without the factor 1 + cos²2θ.

### Lines

From 2θ = 3.1° to 70°, 249 distinct reflections reach 1% of the strongest for X-rays or for neutrons. These are the 150 strongest. Reflections that overlap are listed apart.

| h k l | d (Å) | 2θ (°) | Equivalents | X-ray F (electrons) | X-ray strength (strongest = 100) | Neutron F (fm) | Neutron strength (strongest = 100) |
| --- | --- | --- | --- | --- | --- | --- | --- |
| 0 0 2 | 5.6815 | 15.58 | 2 | 55.6 | 5.5 | 6.8 | 0.8 |
| 1 1 1 | 5.5329 | 16.01 | 2 | 22.2 | 0.8 | 14.1 | 3.5 |
| 0 2 0 | 5.1189 | 17.31 | 2 | 65.2 | 6.1 | 7.0 | 0.7 |
| −1 1 1 | 5.0883 | 17.41 | 2 | 61.9 | 5.5 | 4.2 | 0.3 |
| 0 2 −1 | 4.1670 | 21.31 | 2 | 89.7 | 7.6 | 13.1 | 1.7 |
| −1 1 2 | 4.1404 | 21.44 | 2 | 93.8 | 8.2 | 6.3 | 0.4 |
| 0 0 3 | 3.7877 | 23.47 | 2 | 186.5 | 26.7 | 34.8 | 10.1 |
| 1 −1 2 | 3.7155 | 23.93 | 2 | 98.0 | 7.1 | 20.8 | 3.5 |
| 0 2 3 | 3.7058 | 23.99 | 2 | 86.5 | 5.5 | 7.1 | 0.4 |
| 0 2 −2 | 3.2879 | 27.10 | 2 | 88.5 | 4.5 | 21.0 | 2.8 |
| −1 1 3 | 3.2698 | 27.25 | 2 | 77.1 | 3.3 | 15.3 | 1.5 |
| 1 3 2 | 3.1722 | 28.11 | 2 | 133.7 | 9.4 | 22.5 | 3.0 |
| 2 0 1 | 3.1636 | 28.18 | 2 | 126.6 | 8.4 | 24.3 | 3.4 |
| −1 3 1 | 3.0920 | 28.85 | 2 | 150.1 | 11.2 | 51.8 | 15.1 |
| 1 3 0 | 3.0419 | 29.34 | 2 | 184.0 | 16.2 | 33.2 | 6.0 |
| 2 0 −1 | 3.0265 | 29.49 | 2 | 203.8 | 19.7 | 36.8 | 7.3 |
| 1 −3 0 | 2.9873 | 29.89 | 2 | 88.5 | 3.6 | 18.8 | 1.9 |
| −1 3 2 | 2.9798 | 29.96 | 2 | 92.7 | 3.9 | 23.5 | 2.9 |
| 1 −1 3 | 2.9529 | 30.24 | 2 | 165.1 | 12.3 | 47.1 | 11.4 |
| 0 2 4 | 2.9444 | 30.33 | 2 | 145.9 | 9.5 | 38.3 | 7.5 |
| 1 3 3 | 2.9079 | 30.72 | 2 | 123.6 | 6.6 | 44.9 | 10.0 |
| 2 0 2 | 2.9047 | 30.76 | 2 | 144.3 | 9.0 | 52.6 | 13.8 |
| 0 0 4 | 2.8408 | 31.47 | 2 | 137.4 | 7.8 | 43.5 | 9.0 |
| 1 1 4 | 2.8356 | 31.53 | 2 | 222.4 | 20.3 | 78.9 | 29.6 |
| 1 1 −3 | 2.8033 | 31.90 | 2 | 247.6 | 24.6 | 77.8 | 28.1 |
| 2 2 0 | 2.7492 | 32.54 | 2 | 132.4 | 6.7 | 31.0 | 4.3 |
| 1 −3 1 | 2.7215 | 32.88 | 2 | 199.0 | 14.9 | 58.4 | 15.0 |
| 1 3 −1 | 2.7151 | 32.96 | 2 | 302.4 | 34.1 | 94.5 | 39.0 |
| −1 3 3 | 2.7103 | 33.02 | 2 | 220.8 | 18.1 | 64.3 | 18.0 |
| 0 4 1 | 2.7014 | 33.14 | 2 | 255.1 | 24.0 | 85.6 | 31.7 |
| 2 0 −2 | 2.7013 | 33.14 | 2 | 302.8 | 33.9 | 91.0 | 35.9 |
| −2 2 1 | 2.6888 | 33.29 | 2 | 223.3 | 18.2 | 75.9 | 24.7 |
| 0 2 −3 | 2.6452 | 33.86 | 2 | 153.8 | 8.3 | 47.3 | 9.3 |
| −1 1 4 | 2.6332 | 34.02 | 2 | 196.4 | 13.4 | 61.3 | 15.5 |
| 0 4 3 | 2.5627 | 34.98 | 2 | 495.7 | 80.6 | 135.4 | 71.7 |
| 2 −2 1 | 2.5614 | 35.00 | 2 | 450.9 | 66.6 | 122.1 | 58.3 |
| 0 4 0 | 2.5595 | 35.03 | 2 | 241.5 | 19.1 | 69.0 | 18.6 |
| 2 2 3 | 2.5559 | 35.08 | 2 | 367.5 | 44.0 | 105.2 | 43.1 |
| −2 2 2 | 2.5441 | 35.25 | 2 | 270.4 | 23.6 | 80.7 | 25.1 |
| 2 2 −1 | 2.5289 | 35.47 | 2 | 560.5 | 100.0 | 161.9 | 100.0 |
| 1 −3 2 | 2.4011 | 37.42 | 2 | 127.3 | 4.6 | 22.5 | 1.7 |
| 2 −2 2 | 2.3395 | 38.45 | 2 | 222.3 | 13.2 | 69.1 | 15.7 |
| 0 4 4 | 2.3369 | 38.49 | 2 | 184.8 | 9.1 | 57.6 | 10.9 |
| 1 1 5 | 2.3192 | 38.80 | 2 | 180.2 | 8.5 | 56.8 | 10.4 |
| 2 2 4 | 2.2883 | 39.34 | 2 | 306.1 | 23.7 | 98.7 | 30.8 |
| 0 0 5 | 2.2726 | 39.63 | 2 | 238.8 | 14.2 | 61.9 | 12.0 |
| 2 0 4 | 2.2239 | 40.53 | 2 | 245.6 | 14.3 | 62.0 | 11.5 |
| 1 3 5 | 2.2222 | 40.56 | 2 | 261.3 | 16.2 | 73.9 | 16.3 |
| 0 2 −4 | 2.1884 | 41.22 | 2 | 257.3 | 15.1 | 57.0 | 9.4 |
| −1 1 5 | 2.1801 | 41.38 | 2 | 230.2 | 12.0 | 51.4 | 7.6 |
| 2 4 2 | 2.1362 | 42.27 | 2 | 129.1 | 3.6 | 31.2 | 2.7 |
| 3 1 1 | 2.1305 | 42.39 | 2 | 168.1 | 6.1 | 51.4 | 7.3 |
| 2 4 1 | 2.1134 | 42.75 | 2 | 276.9 | 16.1 | 70.0 | 13.4 |
| 3 1 0 | 2.1065 | 42.90 | 2 | 269.2 | 15.1 | 66.7 | 12.1 |
| 1 5 2 | 2.0973 | 43.10 | 2 | 275.5 | 15.7 | 69.0 | 12.8 |
| 1 −3 3 | 2.0971 | 43.10 | 2 | 594.0 | 72.9 | 165.9 | 74.0 |
| 2 −2 3 | 2.0921 | 43.21 | 2 | 331.4 | 22.6 | 84.6 | 19.1 |
| 3 −1 0 | 2.0882 | 43.29 | 2 | 239.5 | 11.7 | 57.5 | 8.8 |
| 0 4 5 | 2.0876 | 43.31 | 2 | 315.4 | 20.3 | 80.3 | 17.2 |
| −1 3 5 | 2.0868 | 43.32 | 2 | 572.4 | 66.9 | 159.3 | 67.6 |
| 2 4 3 | 2.0858 | 43.35 | 2 | 260.9 | 13.9 | 66.3 | 11.7 |
| 0 4 −2 | 2.0835 | 43.40 | 2 | 183.2 | 6.8 | 38.9 | 4.0 |
| 3 1 2 | 2.0817 | 43.43 | 2 | 267.9 | 14.6 | 71.2 | 13.4 |
| −2 2 4 | 2.0702 | 43.69 | 2 | 222.2 | 9.9 | 49.5 | 6.4 |
| 1 5 3 | 2.0649 | 43.81 | 2 | 191.5 | 7.3 | 47.9 | 6.0 |
| 1 5 1 | 2.0601 | 43.91 | 2 | 144.5 | 4.1 | 39.6 | 4.1 |
| 3 −1 1 | 2.0586 | 43.95 | 2 | 141.2 | 3.9 | 37.0 | 3.6 |
| 1 3 −3 | 2.0529 | 44.08 | 2 | 259.9 | 13.3 | 60.6 | 9.5 |
| −3 1 1 | 2.0490 | 44.16 | 2 | 194.4 | 7.4 | 50.0 | 6.4 |
| 2 0 −4 | 2.0445 | 44.27 | 2 | 262.8 | 13.4 | 69.3 | 12.3 |
| −1 5 2 | 2.0276 | 44.66 | 2 | 195.4 | 7.3 | 56.8 | 8.1 |
| −2 4 1 | 2.0254 | 44.71 | 2 | 256.2 | 12.5 | 75.1 | 14.2 |
| 2 4 0 | 2.0239 | 44.74 | 2 | 169.1 | 5.4 | 41.2 | 4.3 |
| 2 2 5 | 2.0229 | 44.76 | 2 | 595.2 | 67.2 | 165.7 | 69.1 |
| 1 −1 5 | 2.0176 | 44.89 | 2 | 247.1 | 11.5 | 60.5 | 9.2 |
| 3 1 −1 | 2.0167 | 44.91 | 2 | 165.5 | 5.2 | 41.8 | 4.4 |
| 0 2 6 | 2.0126 | 45.01 | 2 | 239.8 | 10.8 | 59.3 | 8.8 |
| −1 5 1 | 2.0125 | 45.01 | 2 | 348.1 | 22.7 | 92.2 | 21.2 |
| −2 4 2 | 2.0069 | 45.14 | 2 | 305.2 | 17.3 | 82.3 | 16.8 |
| 2 2 −3 | 1.9962 | 45.40 | 2 | 297.1 | 16.2 | 80.4 | 15.9 |
| 2 −4 0 | 1.9812 | 45.76 | 2 | 193.3 | 6.7 | 43.7 | 4.6 |
| −1 5 3 | 1.9800 | 45.79 | 2 | 182.8 | 6.0 | 43.2 | 4.5 |
| 2 4 4 | 1.9761 | 45.88 | 2 | 158.3 | 4.5 | 41.5 | 4.2 |
| 3 1 3 | 1.9737 | 45.94 | 2 | 174.0 | 5.4 | 42.7 | 4.4 |
| 1 5 4 | 1.9717 | 45.99 | 2 | 351.8 | 22.1 | 100.3 | 24.1 |
| 3 −1 2 | 1.9683 | 46.08 | 2 | 383.4 | 26.1 | 108.5 | 28.2 |
| 1 5 0 | 1.9634 | 46.20 | 2 | 587.3 | 60.9 | 167.8 | 67.1 |
| −3 1 2 | 1.9517 | 46.49 | 2 | 580.5 | 58.7 | 167.5 | 66.1 |
| 1 1 6 | 1.9501 | 46.53 | 2 | 394.6 | 27.1 | 108.8 | 27.8 |
| 1 −5 0 | 1.9388 | 46.82 | 2 | 132.0 | 3.0 | 26.3 | 1.6 |
| 1 1 −5 | 1.9336 | 46.95 | 2 | 498.4 | 42.3 | 146.8 | 49.9 |
| −2 4 3 | 1.9307 | 47.03 | 2 | 213.0 | 7.7 | 58.0 | 7.8 |
| 0 0 6 | 1.8938 | 48.00 | 2 | 437.6 | 31.0 | 145.7 | 47.3 |
| 3 3 2 | 1.8907 | 48.08 | 2 | 129.2 | 2.7 | 48.1 | 5.1 |
| 2 4 −1 | 1.8902 | 48.10 | 2 | 149.2 | 3.6 | 46.2 | 4.7 |
| 3 3 1 | 1.8866 | 48.20 | 2 | 386.3 | 24.0 | 103.6 | 23.8 |
| 3 1 −2 | 1.8834 | 48.28 | 2 | 157.7 | 4.0 | 45.3 | 4.5 |
| 2 −2 4 | 1.8578 | 48.99 | 2 | 123.7 | 2.4 | 45.4 | 4.5 |
| 0 4 −3 | 1.8492 | 49.24 | 2 | 201.9 | 6.2 | 65.5 | 9.2 |
| 3 3 3 | 1.8443 | 49.37 | 2 | 300.3 | 13.7 | 91.9 | 18.0 |
| 1 5 5 | 1.8399 | 49.50 | 2 | 288.2 | 12.5 | 77.7 | 12.8 |
| 3 −1 3 | 1.8389 | 49.53 | 2 | 280.8 | 11.9 | 79.0 | 13.2 |
| −2 2 5 | 1.8381 | 49.55 | 2 | 172.6 | 4.5 | 57.1 | 6.9 |
| 1 −3 4 | 1.8355 | 49.63 | 2 | 309.9 | 14.4 | 104.7 | 23.1 |
| 3 3 0 | 1.8328 | 49.71 | 2 | 135.4 | 2.7 | 43.5 | 4.0 |
| 2 4 5 | 1.8325 | 49.71 | 2 | 177.1 | 4.7 | 54.0 | 6.1 |
| 3 1 4 | 1.8315 | 49.74 | 2 | 155.9 | 3.6 | 49.1 | 5.1 |
| −1 3 6 | 1.8269 | 49.88 | 2 | 345.9 | 17.8 | 112.3 | 26.4 |
| 1 −5 1 | 1.8237 | 49.97 | 2 | 120.6 | 2.1 | 39.9 | 3.3 |
| 3 −3 0 | 1.7971 | 50.76 | 2 | 128.4 | 2.4 | 50.5 | 5.2 |
| 0 6 1 | 1.7785 | 51.33 | 2 | 118.9 | 2.0 | 51.9 | 5.4 |
| −3 3 2 | 1.7692 | 51.62 | 2 | 99.3 | 1.4 | 43.2 | 3.7 |
| 2 −4 2 | 1.7590 | 51.94 | 2 | 198.6 | 5.3 | 61.5 | 7.4 |
| −1 5 5 | 1.7536 | 52.12 | 2 | 205.6 | 5.7 | 62.8 | 7.7 |
| 0 6 4 | 1.7482 | 52.29 | 2 | 163.5 | 3.6 | 65.6 | 8.3 |
| 3 −3 1 | 1.7462 | 52.35 | 2 | 173.7 | 4.0 | 68.2 | 9.0 |
| 3 3 −1 | 1.7410 | 52.52 | 2 | 81.8 | 0.9 | 38.0 | 2.8 |
| 1 1 −6 | 1.6648 | 55.12 | 2 | 180.0 | 3.8 | 46.4 | 3.8 |
| 3 3 −2 | 1.6273 | 56.50 | 2 | 95.1 | 1.0 | 43.5 | 3.2 |
| 2 6 4 | 1.5861 | 58.11 | 2 | 145.3 | 2.2 | 55.0 | 5.0 |
| 4 0 2 | 1.5818 | 58.28 | 2 | 145.0 | 2.2 | 52.3 | 4.5 |
| 2 2 −5 | 1.5665 | 58.91 | 2 | 379.3 | 14.6 | 111.6 | 20.0 |
| −2 6 2 | 1.5460 | 59.77 | 2 | 589.5 | 34.2 | 185.0 | 53.6 |
| 3 5 4 | 1.5327 | 60.34 | 2 | 195.3 | 3.7 | 83.0 | 10.6 |
| 4 2 3 | 1.5305 | 60.44 | 2 | 181.6 | 3.2 | 71.5 | 7.9 |
| 4 −2 0 | 1.5238 | 60.73 | 2 | 160.4 | 2.4 | 47.8 | 3.5 |
| 0 6 −2 | 1.4998 | 61.81 | 2 | 161.9 | 2.4 | 48.2 | 3.5 |
| 4 −2 2 | 1.4641 | 63.49 | 2 | 188.3 | 3.1 | 61.0 | 5.3 |
| 3 −3 4 | 1.4496 | 64.20 | 2 | 163.4 | 2.2 | 46.1 | 3.0 |
| 1 7 0 | 1.4329 | 65.04 | 2 | 343.3 | 9.6 | 117.0 | 18.9 |
| −4 2 3 | 1.4240 | 65.49 | 2 | 322.9 | 8.4 | 110.4 | 16.7 |
| 4 4 2 | 1.4214 | 65.63 | 2 | 356.1 | 10.2 | 110.1 | 16.6 |
| 0 0 8 | 1.4204 | 65.68 | 2 | 160.7 | 2.1 | 56.4 | 4.3 |
| 2 2 8 | 1.4178 | 65.82 | 2 | 305.2 | 7.4 | 98.2 | 13.1 |
| 1 −5 4 | 1.4177 | 65.82 | 2 | 210.5 | 3.5 | 77.0 | 8.1 |
| 3 −1 6 | 1.4121 | 66.12 | 2 | 140.3 | 1.6 | 58.9 | 4.7 |
| 1 5 8 | 1.4101 | 66.22 | 2 | 157.2 | 1.9 | 66.5 | 6.0 |
| −2 4 7 | 1.4098 | 66.24 | 2 | 209.9 | 3.5 | 82.6 | 9.2 |
| 1 7 6 | 1.4049 | 66.50 | 2 | 381.9 | 11.4 | 134.4 | 24.2 |
| 4 −2 3 | 1.4035 | 66.57 | 2 | 350.9 | 9.6 | 123.1 | 20.3 |
| 1 5 −4 | 1.4011 | 66.70 | 2 | 183.4 | 2.6 | 76.9 | 7.9 |
| −3 1 6 | 1.3938 | 67.10 | 2 | 151.9 | 1.8 | 65.8 | 5.7 |
| 0 6 −3 | 1.3890 | 67.36 | 2 | 200.7 | 3.1 | 62.8 | 5.2 |
| 3 3 −4 | 1.3874 | 67.45 | 2 | 281.6 | 6.0 | 87.5 | 10.1 |
| 4 4 4 | 1.3832 | 67.68 | 2 | 171.6 | 2.2 | 59.1 | 4.6 |
| −3 3 6 | 1.3801 | 67.85 | 2 | 243.4 | 4.4 | 75.9 | 7.5 |
| 4 4 0 | 1.3746 | 68.16 | 2 | 196.4 | 2.9 | 62.6 | 5.1 |
| 1 −7 1 | 1.3575 | 69.14 | 2 | 148.6 | 1.6 | 64.5 | 5.3 |
| −4 2 4 | 1.3547 | 69.31 | 2 | 151.5 | 1.6 | 66.6 | 5.6 |
| −3 5 5 | 1.3501 | 69.58 | 2 | 133.1 | 1.3 | 58.6 | 4.3 |

## Limits

As a test, six supercells were drawn from the harmonic phonons' own distribution of displacements, with zero-point motion. This is the rms force that the harmonic constants miss in them, as a share of the whole, at the first of 100, 300 and 600 K where it passes 40%. The test's supercell is smaller than the phonons', and has harmonic constants of its own. A large share need not shift an element's mean frequency much.

| T (K) | All atoms of ordering F2-183 | Co | Zn | Ga |
| --- | --- | --- | --- | --- |
| 300 | 37% | 25% | 42% | 39% |
| 600 | 57% | 34% | 66% | 56% |

| T (K) | All atoms of ordering F2-567 | Co | Ga | Zn |
| --- | --- | --- | --- | --- |
| 300 | 37% | 27% | 37% | 44% |
| 600 | 54% | 34% | 54% | 62% |

Texture, absorption, anomalous scattering and diffuse scattering are left out. Each ordering is periodic, so lines that come only from its order would be weaker, broader or absent in a disordered sample. In ordering F2-183 57% of the rms force at 600 K isn't harmonic, so its values at that temperature and above are rough. For Zn in ordering F2-183 42% of the rms force isn't harmonic at 300 K, so that element's motion is rough from there. In ordering F2-567 54% of the rms force at 600 K isn't harmonic, so its values at that temperature and above are rough. For Zn in ordering F2-567 44% of the rms force isn't harmonic at 300 K, so that element's motion is rough from there. Fluorescence from Co would raise the background at this wavelength (copper Kα₁).


DFT did not finish relaxing ordering F2-183, so its peaks' angles, and their shifts in the learned potential's cell, are for a
  cell that isn't at DFT's minimum.